# Permittivity and Born charges: KSe5Br3N4O3, polymorph S44

The nominal charges in KSe5Br3N4O3 are K +1, Se +4, Br -1, N -3 and O -2.

## The electrons' response

A steady field polarises the electrons while the nuclei stay where they are. Density-functional perturbation theory gives that response, local fields included, here in r²SCAN in our DFT code, starting from a mesh of 4×3×2 k-points. The cell is the one that was relaxed for the vibrations, in r²SCAN+rVV10, and the axes are its Cartesian ones. The gap in this run is 1.42 eV.

It printed the following, with the sites numbered from 0 in the order N1, N2, N3, N4, N5, N6, N7, N8, O1, O2, O3, O4, O5, O6, K1, K2, Se1, Se2, Se3, Se4, Se5, Se6, Se7, Se8, Se9, Se10, Br1, Br2, Br3, Br4, Br5, Br6.

```
  ε∞ (high-frequency dielectric tensor):
        3.990048     0.205025    -0.121249
        0.205025     3.499797    -0.160774
       -0.121249    -0.160774     2.979663
  Born effective charges Z* (e; rows j = field, columns β = displacement):
    site 0:
        -0.00114   -0.01181   -0.00125
         0.02726    0.01400    0.02293
         0.12238    0.07584   -0.02213
    site 1:
        -0.02699   -0.01469    0.00948
         0.00644    0.01242    0.04040
        -0.02786   -0.00073   -0.16664
    site 2:
         0.02220   -0.02757   -0.03352
        -0.01343   -0.06349   -0.02039
        -0.01809    0.05654    0.14073
    site 3:
        -0.02518   -0.00541    0.01958
        -0.03408   -0.01933   -0.00436
        -0.07002   -0.04688   -0.06298
    site 4:
         0.02138   -0.07260   -0.00852
         0.02240   -0.06418   -0.02528
         0.04104   -0.02843   -0.12048
    site 5:
         0.00054   -0.00471   -0.01235
        -0.01377   -0.00055   -0.00479
        -0.01483    0.00742   -0.15518
    site 6:
        -0.00913   -0.00193   -0.03684
        -0.00329    0.01982   -0.00513
        -0.05302    0.00722    0.10173
    site 7:
        -0.02287    0.07681    0.02819
        -0.00357    0.07599   -0.00124
         0.01450   -0.00155    0.03443
    site 8:
        -1.64202   -0.29357    1.66964
        -0.15685   -1.20355    0.38863
         0.53083    0.04765   -1.29632
    site 9:
        -1.49191    0.16305   -0.44321
        -0.39508   -0.71518   -0.18314
        -0.86892    0.26155   -0.93354
    site 10:
        -0.92878    0.91564    0.29026
         0.33252   -2.07674   -0.11102
         0.05465    0.66615   -0.69959
    site 11:
        -1.12495   -0.12332    0.78460
        -0.52693   -1.55024    1.27210
         0.68720    0.49583   -2.42869
    site 12:
        -2.02254   -0.47070   -0.59685
         0.09460   -0.85178    0.11089
         0.05629    0.08485   -0.80550
    site 13:
        -1.74424    0.48046    0.41052
         0.72008   -2.09095   -0.43852
        -0.09484    0.10148   -0.52962
    site 14:
         1.48449    0.05223   -0.03070
         0.09479    1.37318    0.07281
         0.04953   -0.04854    1.10133
    site 15:
         1.41167    0.01792    0.04295
         0.17036    1.17119   -0.01553
         0.02931    0.01877    1.07579
    site 16:
        -0.01972   -0.06960    0.15952
        -0.02711   -0.38642    0.14802
        -0.15990    0.10863   -0.02011
    site 17:
         3.17801   -0.37121   -1.16555
        -0.09529    2.37393   -0.42064
        -0.15527   -0.81776    1.30756
    site 18:
         0.36140   -0.20191   -0.24018
        -0.20883    0.00830    0.15105
        -0.05296    0.05617    0.26736
    site 19:
         1.05915    0.60024   -0.86431
         0.50664    0.51204   -0.71457
        -0.39784   -0.64308    0.52016
    site 20:
         1.75821    0.57624   -0.04787
         0.83692    2.91524    0.41699
         0.49679   -0.09286    1.92863
    site 21:
        -0.87044    0.28801    0.43054
        -0.22348    0.13890    0.11762
         0.11895    0.17223   -0.57402
    site 22:
         2.72320   -0.16182    0.00675
        -0.39121    2.67149   -1.46286
        -0.37894   -1.12504    2.24007
    site 23:
         0.69393   -0.49384   -0.31407
        -0.03694    0.17843    0.17195
         0.09017    0.05156    0.08430
    site 24:
         1.01977    0.33834   -0.18623
         0.36322    0.22639   -0.72490
        -0.05576   -0.80070    0.87583
    site 25:
         2.86595    0.54771    0.25009
        -0.43600    2.88728    0.16556
         0.56717   -0.37696    1.51404
    site 26:
        -0.81482    0.56168    0.03054
         0.73512   -1.70307    0.16998
        -0.30982    0.58630   -0.59953
    site 27:
        -1.01139   -0.73958    0.65664
        -0.33343   -0.70451    0.48067
         0.32546    0.47290   -0.54355
    site 28:
        -2.28165   -0.12340   -0.61835
        -0.06360   -0.64992   -0.07336
        -0.44506   -0.07992   -0.67847
    site 29:
        -0.80320   -0.63368   -0.12979
        -0.44812   -1.30054    0.06601
        -0.00099    0.17880   -0.26242
    site 30:
        -0.38968   -0.34972    0.34533
        -0.08805   -0.46018    0.51822
         0.04723    0.56017   -1.04577
    site 31:
        -1.36925   -0.44727   -0.40505
        -0.41128   -0.73796   -0.10809
        -0.12738    0.05240   -0.24742
  Z* charge neutrality: 7.464e-2 e pre-enforcement
  solved inside a basis spanned on kpoints, on 8×6×4 k-points, taken by the longest dipole's decay: ε∞ is read to err by 2.5e-2, Z* by 1.1e-1 e
```

From the change between its meshes, our DFT code puts the error of ε∞ at 0.025 and that of the charges at 0.11 e.

The principal values of the electronic permittivity ε∞ are 2.930, 3.449 and 4.091, with a mean of 3.490. Their square roots, 1.712, 1.857 and 2.023, are the refractive indices well below the gap and above the vibrations.

## Born charges

A Born charge Z*(αβ) is the dipole along α that appears for each Å that the atom moves along β, which is also the force along β in a field along α. The charges have to sum to zero over the cell. Our DFT code's raw ones missed that by 0.075 e, which it took off itself. The printed tensors come to the following in e, for one atom of each site:

| Site | Atoms | Mean | Principal values of the symmetric part |
| --- | --- | --- | --- |
| N1 | 1 | -0.003 | -0.09 0.00 0.08 |
| N2 | 1 | -0.060 | -0.17 -0.03 0.02 |
| N3 | 1 | 0.033 | -0.07 0.02 0.15 |
| N4 | 1 | -0.036 | -0.09 -0.02 0.00 |
| N5 | 1 | -0.054 | -0.13 -0.06 0.03 |
| N6 | 1 | -0.052 | -0.16 -0.01 0.01 |
| N7 | 1 | 0.037 | -0.03 0.02 0.12 |
| N8 | 1 | 0.029 | -0.04 0.04 0.09 |
| O1 | 1 | -1.381 | -2.65 -1.14 -0.35 |
| O2 | 1 | -1.047 | -1.93 -0.75 -0.46 |
| O3 | 1 | -1.235 | -2.37 -0.93 -0.40 |
| O4 | 1 | -1.701 | -3.27 -1.05 -0.78 |
| O5 | 1 | -1.227 | -2.10 -0.93 -0.65 |
| O6 | 1 | -1.455 | -2.57 -1.29 -0.50 |
| K1 | 1 | 1.320 | 1.10 1.34 1.52 |
| K2 | 1 | 1.220 | 1.07 1.14 1.45 |
| Se1 | 1 | -0.142 | -0.43 -0.02 0.03 |
| Se2 | 1 | 2.286 | 0.82 2.65 3.39 |
| Se3 | 1 | 0.212 | -0.09 0.16 0.56 |
| Se4 | 1 | 0.697 | -0.17 0.29 1.97 |
| Se5 | 1 | 2.201 | 1.39 1.92 3.29 |
| Se6 | 1 | -0.435 | -1.04 -0.44 0.17 |
| Se7 | 1 | 2.545 | 1.08 2.78 3.78 |
| Se8 | 1 | 0.319 | 0.00 0.12 0.83 |
| Se9 | 1 | 0.707 | -0.32 0.89 1.55 |
| Se10 | 1 | 2.422 | 1.39 2.89 2.99 |
| Br1 | 1 | -1.039 | -2.15 -0.54 -0.43 |
| Br2 | 1 | -0.753 | -1.79 -0.33 -0.14 |
| Br3 | 1 | -1.203 | -2.45 -0.66 -0.50 |
| Br4 | 1 | -0.789 | -1.65 -0.51 -0.20 |
| Br5 | 1 | -0.632 | -1.44 -0.35 -0.10 |
| Br6 | 1 | -0.785 | -1.63 -0.55 -0.18 |

The mean Born charges are -0.01 on N (nominally -3), -1.34 on O (nominally -2), +1.27 on K (nominally +1), +1.08 on Se (nominally +4) and -0.87 on Br (nominally -1). A Born charge differs from the ion's own charge because electrons shift along the bonds as their lengths change. The nominal charges are only those assumed for the formula, and needn't be the ions' own.

## The lattice's part

In a slow field the ions move too, along the modes that were calculated for the vibrations at Γ. A mode with the mass-weighted eigenvector e has the dipole p(α) = Σ Z*(αβ) e(β)/√m, summed over the atoms, and adds 4π(e²/4πε₀) p(α) p(β)/(V ω²) to the permittivity, where e²/4πε₀ = 14.400 eV Å.

For the mode that adds most, at 23 cm⁻¹ (A), |p|² is 0.00303 e²/amu, ω² is 0.00188 eV/Å²/amu and V is 815.83 Å³. So it adds 4π × 14.400 × 0.00303/(815.83 × 0.00188) = 0.358 to the trace, or 0.119 to the mean. All the real modes that carry a dipole follow.

| cm⁻¹ | Symmetry | Dipole p (e/√amu) | Δε xx | yy | zz | yz | xz | xy | Mean |
| --- | --- | --- | --- | --- | --- | --- | --- | --- | --- |
| 19.8 | A | -0.0403 0.0109 0.0142 | 0.251 | 0.018 | 0.031 | 0.024 | -0.088 | -0.068 | 0.100 |
| 22.6 | A | 0.0361 0.0395 0.0130 | 0.154 | 0.184 | 0.020 | 0.060 | 0.055 | 0.168 | 0.119 |
| 25.7 | A | -0.0300 -0.0324 -0.0131 | 0.082 | 0.096 | 0.016 | 0.039 | 0.036 | 0.088 | 0.064 |
| 28.6 | A | -0.0357 -0.0006 0.0006 | 0.094 | 0.000 | 0.000 | 0.000 | -0.002 | 0.002 | 0.031 |
| 29.1 | A | 0.0285 0.0189 -0.0140 | 0.058 | 0.025 | 0.014 | -0.019 | -0.028 | 0.038 | 0.032 |
| 31.1 | A | -0.0056 0.0146 -0.0028 | 0.002 | 0.013 | 0.001 | -0.003 | 0.001 | -0.005 | 0.005 |
| 31.6 | A | -0.0419 -0.0285 -0.0043 | 0.106 | 0.049 | 0.001 | 0.007 | 0.011 | 0.072 | 0.052 |
| 34.7 | A | -0.0368 -0.0390 -0.0041 | 0.068 | 0.076 | 0.001 | 0.008 | 0.008 | 0.072 | 0.048 |
| 36.3 | A | -0.0216 0.0303 0.0160 | 0.021 | 0.042 | 0.012 | 0.022 | -0.016 | -0.030 | 0.025 |
| 37.3 | A | 0.0059 0.0155 0.0049 | 0.002 | 0.010 | 0.001 | 0.003 | 0.001 | 0.004 | 0.004 |
| 38.9 | A | -0.0303 0.0046 -0.0143 | 0.037 | 0.001 | 0.008 | -0.003 | 0.017 | -0.006 | 0.015 |
| 39.8 | A | 0.0224 -0.0236 -0.0150 | 0.019 | 0.021 | 0.009 | 0.013 | -0.013 | -0.020 | 0.016 |
| 40.2 | A | -0.0437 0.0295 0.0020 | 0.071 | 0.033 | 0.000 | 0.002 | -0.003 | -0.048 | 0.035 |
| 42.1 | A | -0.0230 0.0355 -0.0458 | 0.018 | 0.043 | 0.071 | -0.055 | 0.036 | -0.028 | 0.044 |
| 44.8 | A | 0.0079 0.0277 -0.0020 | 0.002 | 0.023 | 0.000 | -0.002 | 0.000 | 0.007 | 0.008 |
| 46.2 | A | 0.0264 0.0534 0.0463 | 0.020 | 0.080 | 0.060 | 0.070 | 0.034 | 0.040 | 0.054 |
| 48.0 | A | 0.0037 0.0314 -0.0143 | 0.000 | 0.026 | 0.005 | -0.012 | -0.001 | 0.003 | 0.011 |
| 51.2 | A | 0.0357 -0.0056 -0.0288 | 0.029 | 0.001 | 0.019 | 0.004 | -0.024 | -0.005 | 0.016 |
| 52.0 | A | -0.0835 0.0202 -0.0594 | 0.156 | 0.009 | 0.079 | -0.027 | 0.111 | -0.038 | 0.081 |
| 53.4 | A | 0.0867 -0.0140 0.0175 | 0.159 | 0.004 | 0.007 | -0.005 | 0.032 | -0.026 | 0.056 |
| 56.2 | A | -0.0771 0.0277 0.0234 | 0.113 | 0.015 | 0.010 | 0.012 | -0.034 | -0.041 | 0.046 |
| 58.7 | A | 0.0194 0.0140 -0.0052 | 0.007 | 0.003 | 0.000 | -0.001 | -0.002 | 0.005 | 0.003 |
| 60.5 | A | 0.0417 0.0159 -0.0332 | 0.029 | 0.004 | 0.018 | -0.009 | -0.023 | 0.011 | 0.017 |
| 60.7 | A | 0.0072 -0.0178 -0.0045 | 0.001 | 0.005 | 0.000 | 0.001 | -0.001 | -0.002 | 0.002 |
| 63.0 | A | -0.0005 0.0080 -0.0066 | 0.000 | 0.001 | 0.001 | -0.001 | 0.000 | 0.000 | 0.001 |
| 64.5 | A | 0.0209 0.0428 -0.0293 | 0.006 | 0.027 | 0.012 | -0.018 | -0.009 | 0.013 | 0.015 |
| 67.0 | A | 0.0295 -0.0033 0.0298 | 0.012 | 0.000 | 0.012 | -0.001 | 0.012 | -0.001 | 0.008 |
| 69.7 | A | 0.0879 0.0332 -0.0298 | 0.096 | 0.014 | 0.011 | -0.012 | -0.032 | 0.036 | 0.040 |
| 69.9 | A | 0.0144 0.0158 -0.0325 | 0.003 | 0.003 | 0.013 | -0.006 | -0.006 | 0.003 | 0.006 |
| 71.2 | A | 0.0436 0.0147 -0.0350 | 0.023 | 0.003 | 0.015 | -0.006 | -0.018 | 0.008 | 0.013 |
| 74.9 | A | 0.0727 -0.0153 0.0348 | 0.057 | 0.003 | 0.013 | -0.006 | 0.027 | -0.012 | 0.024 |
| 76.6 | A | -0.0434 -0.0668 -0.0305 | 0.019 | 0.046 | 0.010 | 0.021 | 0.014 | 0.030 | 0.025 |
| 77.8 | A | 0.0033 0.0342 -0.0033 | 0.000 | 0.012 | 0.000 | -0.001 | 0.000 | 0.001 | 0.004 |
| 80.0 | A | -0.0532 0.0063 0.0487 | 0.027 | 0.000 | 0.022 | 0.003 | -0.024 | -0.003 | 0.016 |
| 81.7 | A | -0.0629 0.0157 0.0233 | 0.036 | 0.002 | 0.005 | 0.003 | -0.013 | -0.009 | 0.014 |
| 84.8 | A | 0.1003 -0.0367 -0.0479 | 0.084 | 0.011 | 0.019 | 0.015 | -0.040 | -0.031 | 0.038 |
| 86.6 | A | 0.0269 0.0005 -0.0061 | 0.006 | 0.000 | 0.000 | 0.000 | -0.001 | 0.000 | 0.002 |
| 90.0 | A | 0.0396 -0.0562 0.0011 | 0.012 | 0.024 | 0.000 | 0.000 | 0.000 | -0.017 | 0.012 |
| 97.1 | A | 0.0359 0.0092 0.0002 | 0.008 | 0.001 | 0.000 | 0.000 | 0.000 | 0.002 | 0.003 |
| 97.6 | A | -0.0473 0.0605 -0.0021 | 0.014 | 0.023 | 0.000 | -0.001 | 0.001 | -0.018 | 0.012 |
| 99.1 | A | 0.0418 0.0546 -0.0225 | 0.011 | 0.018 | 0.003 | -0.008 | -0.006 | 0.014 | 0.011 |
| 100.2 | A | 0.0053 -0.0490 -0.0009 | 0.000 | 0.014 | 0.000 | 0.000 | 0.000 | -0.002 | 0.005 |
| 101.7 | A | -0.0674 -0.0061 0.0014 | 0.026 | 0.000 | 0.000 | 0.000 | -0.001 | 0.002 | 0.009 |
| 102.7 | A | 0.0281 0.0112 0.0296 | 0.005 | 0.001 | 0.005 | 0.002 | 0.005 | 0.002 | 0.003 |
| 104.8 | A | -0.0854 -0.0097 0.0470 | 0.040 | 0.001 | 0.012 | -0.003 | -0.022 | 0.005 | 0.018 |
| 106.2 | A | 0.1041 0.0023 -0.0657 | 0.058 | 0.000 | 0.023 | -0.001 | -0.037 | 0.001 | 0.027 |
| 112.4 | A | 0.0280 0.0239 -0.0721 | 0.004 | 0.003 | 0.025 | -0.008 | -0.010 | 0.003 | 0.010 |
| 113.6 | A | -0.0769 -0.0069 0.0128 | 0.028 | 0.000 | 0.001 | 0.000 | -0.005 | 0.002 | 0.010 |
| 119.1 | A | 0.0302 0.1218 0.0081 | 0.004 | 0.063 | 0.000 | 0.004 | 0.001 | 0.016 | 0.022 |
| 120.7 | A | -0.0014 -0.0193 0.0472 | 0.000 | 0.002 | 0.009 | -0.004 | 0.000 | 0.000 | 0.004 |
| 123.0 | A | 0.0433 0.1286 -0.1048 | 0.007 | 0.066 | 0.044 | -0.054 | -0.018 | 0.022 | 0.039 |
| 125.6 | A | 0.0213 0.0497 -0.0293 | 0.002 | 0.009 | 0.003 | -0.006 | -0.002 | 0.004 | 0.005 |
| 129.4 | A | 0.1001 0.1408 0.0996 | 0.036 | 0.071 | 0.036 | 0.051 | 0.036 | 0.051 | 0.048 |
| 130.4 | A | -0.0078 -0.0119 -0.0174 | 0.000 | 0.001 | 0.001 | 0.001 | 0.000 | 0.000 | 0.001 |
| 131.8 | A | -0.0725 0.1163 -0.1004 | 0.018 | 0.047 | 0.035 | -0.041 | 0.025 | -0.029 | 0.033 |
| 136.7 | A | 0.0075 -0.0408 -0.1022 | 0.000 | 0.005 | 0.034 | 0.013 | -0.002 | -0.001 | 0.013 |
| 140.2 | A | -0.0781 -0.0105 0.0196 | 0.019 | 0.000 | 0.001 | -0.001 | -0.005 | 0.003 | 0.007 |
| 146.3 | A | -0.0154 0.0407 0.0585 | 0.001 | 0.005 | 0.010 | 0.007 | -0.003 | -0.002 | 0.005 |
| 160.1 | A | 0.0357 0.1062 -0.0178 | 0.003 | 0.027 | 0.001 | -0.004 | -0.001 | 0.009 | 0.010 |
| 164.6 | A | 0.3088 -0.0823 0.1033 | 0.212 | 0.015 | 0.024 | -0.019 | 0.071 | -0.057 | 0.084 |
| 175.8 | A | 0.0811 0.0740 0.0513 | 0.013 | 0.011 | 0.005 | 0.007 | 0.008 | 0.012 | 0.010 |
| 192.0 | A | 0.1459 0.0852 -0.0326 | 0.035 | 0.012 | 0.002 | -0.005 | -0.008 | 0.020 | 0.016 |
| 192.5 | A | 0.1307 0.2155 -0.0530 | 0.028 | 0.076 | 0.005 | -0.019 | -0.011 | 0.046 | 0.036 |
| 195.5 | A | 0.0536 0.0676 -0.0452 | 0.005 | 0.007 | 0.003 | -0.005 | -0.004 | 0.006 | 0.005 |
| 201.3 | A | -0.1482 0.0899 -0.0221 | 0.033 | 0.012 | 0.001 | -0.003 | 0.005 | -0.020 | 0.015 |
| 214.7 | A | 0.0286 0.1073 0.0437 | 0.001 | 0.015 | 0.002 | 0.006 | 0.002 | 0.004 | 0.006 |
| 221.9 | A | -0.0114 -0.0166 -0.0778 | 0.000 | 0.000 | 0.007 | 0.002 | 0.001 | 0.000 | 0.003 |
| 237.8 | A | -0.1818 0.1584 -0.0105 | 0.035 | 0.027 | 0.000 | -0.002 | 0.002 | -0.031 | 0.021 |
| 246.1 | A | 0.0161 -0.0104 0.0229 | 0.000 | 0.000 | 0.001 | 0.000 | 0.000 | 0.000 | 0.000 |
| 250.3 | A | -0.2462 -0.1903 0.0854 | 0.058 | 0.035 | 0.007 | -0.016 | -0.020 | 0.045 | 0.033 |
| 256.4 | A | 0.3019 0.1798 0.1669 | 0.084 | 0.030 | 0.026 | 0.028 | 0.046 | 0.050 | 0.046 |
| 259.7 | A | -0.0978 -0.3210 -0.1119 | 0.009 | 0.092 | 0.011 | 0.032 | 0.010 | 0.028 | 0.037 |
| 260.3 | A | -0.0342 0.0007 0.0029 | 0.001 | 0.000 | 0.000 | 0.000 | 0.000 | 0.000 | 0.000 |
| 263.7 | A | -0.1744 -0.1698 0.2532 | 0.026 | 0.025 | 0.056 | -0.037 | -0.038 | 0.026 | 0.036 |
| 266.9 | A | -0.1474 -0.1930 0.0618 | 0.018 | 0.032 | 0.003 | -0.010 | -0.008 | 0.024 | 0.018 |
| 269.0 | A | -0.1176 -0.0590 -0.0673 | 0.012 | 0.003 | 0.004 | 0.003 | 0.007 | 0.006 | 0.006 |
| 272.9 | A | 0.1162 -0.1795 -0.0425 | 0.011 | 0.026 | 0.001 | 0.006 | -0.004 | -0.017 | 0.013 |
| 283.6 | A | 0.0294 0.0193 -0.0141 | 0.001 | 0.000 | 0.000 | 0.000 | 0.000 | 0.000 | 0.000 |
| 292.1 | A | -0.1996 0.5534 -0.0975 | 0.028 | 0.216 | 0.007 | -0.038 | 0.014 | -0.078 | 0.084 |
| 297.7 | A | -0.0431 -0.1498 0.1907 | 0.001 | 0.015 | 0.025 | -0.019 | -0.006 | 0.004 | 0.014 |
| 381.9 | A | 0.1905 -0.1499 0.0576 | 0.015 | 0.009 | 0.001 | -0.004 | 0.005 | -0.012 | 0.009 |
| 384.0 | A | -0.0770 0.1066 0.3303 | 0.002 | 0.005 | 0.045 | 0.014 | -0.010 | -0.003 | 0.017 |
| 842.7 | A | 0.5115 -0.4199 -0.0222 | 0.022 | 0.015 | 0.000 | 0.001 | -0.001 | -0.018 | 0.012 |
| 865.2 | A | 0.5040 0.4023 -0.5705 | 0.020 | 0.013 | 0.026 | -0.018 | -0.023 | 0.016 | 0.020 |
| 875.6 | A | 0.5530 0.4008 -0.4192 | 0.024 | 0.013 | 0.014 | -0.013 | -0.018 | 0.017 | 0.017 |
| 894.4 | A | -0.3950 0.5561 -0.1368 | 0.012 | 0.023 | 0.001 | -0.006 | 0.004 | -0.017 | 0.012 |
| 900.2 | A | -0.4905 0.0381 -0.3520 | 0.018 | 0.000 | 0.009 | -0.001 | 0.013 | -0.001 | 0.009 |
| 909.6 | A | 0.2853 0.0420 0.2488 | 0.006 | 0.000 | 0.005 | 0.001 | 0.005 | 0.001 | 0.004 |
| 2395.5 | A | 0.0040 0.0135 0.0434 | 0.000 | 0.000 | 0.000 | 0.000 | 0.000 | 0.000 | 0.000 |
| 2402.1 | A | -0.0281 -0.0248 -0.0220 | 0.000 | 0.000 | 0.000 | 0.000 | 0.000 | 0.000 | 0.000 |
| 2403.7 | A | 0.0080 0.0066 -0.0502 | 0.000 | 0.000 | 0.000 | 0.000 | 0.000 | 0.000 | 0.000 |
| 2408.8 | A | 0.0052 0.0005 -0.0477 | 0.000 | 0.000 | 0.000 | 0.000 | 0.000 | 0.000 | 0.000 |

The mode at 14 cm⁻¹ (A) can't be told from zero, as the noise in the force constants is worth up to 20 cm⁻¹ there.

Since a mode that carries a dipole isn't safely real, the harmonic static permittivity isn't defined. ε∞ and the real modes alone give a mean of 5.47.

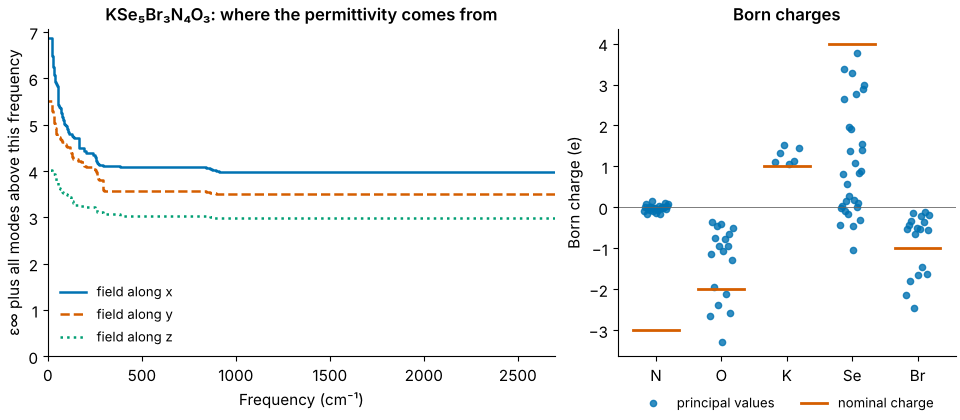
Left: the diagonal entries of the permittivity of polymorph S44 of KSe5Br3N4O3, as ε∞ plus what each real polar mode adds, summed from the highest mode down. Modes that aren't safely real are left out, so they don't reach a static value. Right: the three principal values of the Born charge of each site, by element.

## Longitudinal modes

A long longitudinal wave of polarisation carries its own field, which stiffens it. For a wave along the unit vector q, the dynamical matrix gains 4π(e²/4πε₀) (q·p)(q·p)′/(V q·ε∞·q) between any two polar modes. The table has the polar modes' frequencies in cm⁻¹, in order, without that field and for waves along each axis. A row needn't be one mode throughout, since the field mixes them.

| No field | q along x | q along y | q along z |
| --- | --- | --- | --- |
| 14.0 | 14.1 | 14.0 | 14.3 |
| 19.8 | 20.1 | 19.8 | 19.8 |
| 22.6 | 22.9 | 23.0 | 22.7 |
| 25.7 | 25.9 | 26.0 | 25.8 |
| 28.6 | 28.7 | 28.6 | 28.6 |
| 29.1 | 29.3 | 29.2 | 29.2 |
| 31.1 | 31.1 | 31.1 | 31.1 |
| 31.6 | 31.9 | 31.8 | 31.6 |
| 34.7 | 34.9 | 35.0 | 34.7 |
| 36.3 | 36.3 | 36.4 | 36.3 |
| 37.3 | 37.3 | 37.3 | 37.3 |
| 38.9 | 39.0 | 38.9 | 38.9 |
| 39.8 | 39.9 | 39.9 | 39.9 |
| 40.2 | 40.4 | 40.3 | 40.2 |
| 42.1 | 42.2 | 42.3 | 42.4 |
| 44.8 | 44.8 | 44.9 | 44.8 |
| 46.2 | 46.3 | 46.6 | 46.6 |
| 48.0 | 48.0 | 48.1 | 48.0 |
| 51.2 | 51.2 | 51.2 | 51.3 |
| 52.0 | 52.4 | 52.0 | 52.6 |
| 53.4 | 54.2 | 53.4 | 53.5 |
| 56.2 | 57.0 | 56.3 | 56.3 |
| 58.7 | 58.8 | 58.7 | 58.7 |
| 60.5 | 60.7 | 60.5 | 60.6 |
| 60.7 | 60.7 | 60.8 | 60.7 |
| 63.0 | 63.0 | 63.0 | 63.0 |
| 64.5 | 64.6 | 64.7 | 64.7 |
| 67.0 | 67.0 | 67.0 | 67.1 |
| 69.7 | 69.9 | 69.8 | 69.8 |
| 69.9 | 70.3 | 70.0 | 70.1 |
| 71.2 | 71.4 | 71.2 | 71.4 |
| 74.9 | 75.3 | 74.9 | 75.1 |
| 76.6 | 76.8 | 77.0 | 76.8 |
| 77.8 | 77.8 | 78.0 | 77.8 |
| 80.0 | 80.2 | 80.1 | 80.3 |
| 81.7 | 82.0 | 81.7 | 81.8 |
| 84.8 | 85.6 | 84.9 | 85.1 |
| 86.6 | 86.7 | 86.6 | 86.6 |
| 90.0 | 90.1 | 90.2 | 90.0 |
| 97.1 | 97.2 | 97.1 | 97.1 |
| 97.6 | 97.7 | 97.8 | 97.6 |
| 99.1 | 99.2 | 99.3 | 99.1 |
| 100.2 | 100.2 | 100.4 | 100.2 |
| 101.7 | 102.0 | 101.7 | 101.7 |
| 102.7 | 102.8 | 102.7 | 102.8 |
| 104.8 | 105.1 | 104.8 | 104.9 |
| 106.2 | 107.1 | 106.2 | 106.5 |
| 112.4 | 112.4 | 112.4 | 112.8 |
| 113.6 | 114.0 | 113.6 | 113.6 |
| 119.1 | 119.1 | 119.7 | 119.1 |
| 120.7 | 120.7 | 120.7 | 120.8 |
| 123.0 | 123.1 | 123.8 | 123.7 |
| 125.6 | 125.7 | 125.8 | 125.7 |
| 129.4 | 129.8 | 130.2 | 129.9 |
| 130.4 | 130.4 | 130.5 | 130.5 |
| 131.8 | 132.1 | 133.0 | 132.6 |
| 136.7 | 136.7 | 136.8 | 137.7 |
| 140.2 | 140.5 | 140.2 | 140.2 |
| 146.3 | 146.3 | 146.4 | 146.5 |
| 160.1 | 160.1 | 160.6 | 160.1 |
| 164.6 | 168.3 | 164.9 | 165.2 |
| 175.8 | 176.1 | 176.0 | 175.9 |
| 192.0 | 192.2 | 192.1 | 192.1 |
| 192.5 | 193.6 | 194.1 | 192.6 |
| 195.5 | 195.6 | 195.8 | 195.6 |
| 201.3 | 202.3 | 201.7 | 201.4 |
| 214.7 | 214.7 | 215.1 | 214.8 |
| 221.9 | 221.9 | 221.9 | 222.2 |
| 237.8 | 238.5 | 238.3 | 237.8 |
| 246.1 | 246.1 | 246.1 | 246.1 |
| 250.3 | 251.5 | 251.0 | 250.5 |
| 256.4 | 258.5 | 256.8 | 257.0 |
| 259.7 | 260.1 | 260.3 | 260.1 |
| 260.3 | 260.5 | 261.7 | 260.3 |
| 263.7 | 264.7 | 264.6 | 266.0 |
| 266.9 | 267.7 | 268.2 | 267.3 |
| 269.0 | 269.9 | 269.3 | 269.4 |
| 272.9 | 273.7 | 274.1 | 273.0 |
| 283.6 | 283.6 | 283.6 | 283.6 |
| 292.1 | 293.5 | 297.1 | 292.4 |
| 297.7 | 297.7 | 305.0 | 299.1 |
| 381.9 | 382.7 | 382.5 | 382.0 |
| 384.0 | 384.2 | 384.5 | 387.1 |
| 842.7 | 844.6 | 844.3 | 842.7 |
| 865.2 | 866.9 | 866.6 | 868.1 |
| 875.6 | 878.4 | 877.2 | 878.2 |
| 894.4 | 895.5 | 897.9 | 894.6 |
| 900.2 | 902.9 | 900.2 | 901.8 |
| 909.6 | 910.8 | 909.6 | 910.6 |
| 2395.5 | 2395.5 | 2395.5 | 2395.5 |
| 2402.1 | 2402.1 | 2402.1 | 2402.1 |
| 2403.7 | 2403.7 | 2403.7 | 2403.7 |
| 2408.8 | 2408.8 | 2408.8 | 2408.8 |

Over all directions the highest polar vibration reaches 2409 cm⁻¹, against 2409 without the field.

## Error bars

The mean of ε∞ is 3.49 ± 0.03. Worked out again, it changes by 0.025 with ε∞ raised by the program's estimate of its error.

The error bars are numerical, and rounded up. They leave out the functional's own error, which is usually the larger, and all effects of temperature.

```
Our DFT code, r²SCAN, ε∞ and the Born charges: 32 atoms (P1 at rest), 4×3×2 k-points, 500 eV, 149 s on one NVIDIA GB200 GPU
```

## Limits

The static value is harmonic, at 0 K and fixed cell shape, and leaves out any conduction by ions or electrons. The gap in r²SCAN is 1.42 eV. Such functionals usually make gaps too narrow, which makes ε∞ too high.
